# Charges and bonding: KLuBr4, polymorph S2

The nominal charges in KLuBr4 are K +1, Lu +3 and Br -1.

It is one ordered structure, in space group P21/c.

Bader's analysis divides space at the surfaces across which the electron density has no gradient, so that each nucleus has a basin. The basins were found in the density of all electrons, rebuilt from the projector-augmented waves, with the weights of Yu and Trinkle in critic2. The smooth valence density was then added up in them, since a grid can't resolve the cusps at the nuclei.

The cell has 24 atoms, and these vectors in Å, which fix the axes x, y and z and all fractional coordinates: a₁ = (0.0000, -6.7037, 0.0000); a₂ = (-7.1263, 0.0000, -0.0263); a₃ = (-2.1868, 0.0000, -16.9331). The density is that of r²SCAN+rVV10 in VASP at 600 eV, on a 4×4×2 mesh of k-points, and is tabulated on a grid of 120×120×288 points.

```
       N       E                     dE             d eps       ncg     rms          rms(c)
DAV:   1    -0.440118086786E+03   -0.44012E+03   -0.51350E+00  7590   0.145E+01    0.214E+00
DAV:   2    -0.440110456241E+03    0.76305E-02   -0.63552E-01  8955   0.660E+00    0.140E+00
DAV:   3    -0.440112918334E+03   -0.24621E-02   -0.10483E-01  9135   0.158E+00    0.688E-01
DAV:   4    -0.440116293239E+03   -0.33749E-02   -0.23007E-02  8715   0.106E+00    0.263E-01
DAV:   5    -0.440118039561E+03   -0.17463E-02   -0.74662E-03  8700   0.702E-01    0.172E-01
DAV:   6    -0.440118012708E+03    0.26853E-04   -0.27766E-03  8640   0.223E-01    0.773E-02
DAV:   7    -0.440118272450E+03   -0.25974E-03   -0.41114E-04  8685   0.105E-01    0.269E-02
DAV:   8    -0.440118281700E+03   -0.92497E-05   -0.91765E-05  7305   0.571E-02    0.127E-02
DAV:   9    -0.440118320401E+03   -0.38701E-04   -0.61815E-05  5925   0.282E-02    0.863E-03
DAV:  10    -0.440118335769E+03   -0.15368E-04   -0.90664E-06  4035   0.150E-02    0.545E-03
DAV:  11    -0.440118341187E+03   -0.54185E-05   -0.26118E-06  3525   0.106E-02
   1 F= -.44011834E+03 E0= -.44011834E+03  d E =-.121675E-42
```

This is critic2's table, with the atoms in order of atomic number. Volumes are in bohr³, each of 0.14818 Å³. The last column has the valence electrons in each basin, and the columns cp, ncp and mult, which label the sites, aren't used. Nor are Pop and Lap, the sums of the whole density and its Laplacian, which the cusps spoil.

```
* Integrated atomic properties
# Integrable properties 1 to 4
# Id   cp   ncp   Name  Z   mult     Volume            Pop             Lap          electrons
  1    1    1      K    19  --   1.55736969E+02  1.80906007E+01 -1.67105563E-01  8.13242338E+00
  2    2    1      K    19  --   1.55736969E+02  1.80906007E+01 -1.67105563E-01  8.13242338E+00
  3    3    1      K    19  --   1.55736969E+02  1.80906007E+01 -1.67105563E-01  8.13242338E+00
  4    4    1      K    19  --   1.55736969E+02  1.80906007E+01 -1.67105563E-01  8.13242338E+00
  5    5    2      Br   35  --   2.58141533E+02  3.42920663E+01 -1.90758205E-02  7.72716395E+00
  6    6    3      Br   35  --   2.59664936E+02  3.42801031E+01  1.67605867E-02  7.70797999E+00
  7    7    2      Br   35  --   2.58141533E+02  3.42920663E+01 -1.90758205E-02  7.72716395E+00
  8    8    3      Br   35  --   2.59664936E+02  3.42801031E+01  1.67605867E-02  7.70797999E+00
  9    9    3      Br   35  --   2.59664936E+02  3.42801031E+01  1.67605867E-02  7.70797999E+00
  10   10   2      Br   35  --   2.58141533E+02  3.42920663E+01 -1.90758205E-02  7.72716395E+00
  11   11   3      Br   35  --   2.59664936E+02  3.42801031E+01  1.67605868E-02  7.70797999E+00
  12   12   2      Br   35  --   2.58141533E+02  3.42920663E+01 -1.90758205E-02  7.72716395E+00
  13   13   4      Br   35  --   3.10160061E+02  3.52013416E+01  1.54890594E-01  7.73994066E+00
  14   14   5      Br   35  --   2.84235923E+02  3.44348642E+01  1.10677045E-01  7.72312294E+00
  15   15   4      Br   35  --   3.10160061E+02  3.52013416E+01  1.54890594E-01  7.73994066E+00
  16   16   5      Br   35  --   2.84235923E+02  3.44348642E+01  1.10677045E-01  7.72312294E+00
  17   17   5      Br   35  --   2.84235923E+02  3.44348642E+01  1.10677045E-01  7.72312294E+00
  18   18   4      Br   35  --   3.10160061E+02  3.52013416E+01  1.54890594E-01  7.73994066E+00
  19   19   5      Br   35  --   2.84235923E+02  3.44348642E+01  1.10677045E-01  7.72312294E+00
  20   20   4      Br   35  --   3.10160061E+02  3.52013416E+01  1.54890594E-01  7.73994066E+00
  21   21   6      Lu   71  --   9.61493819E+01  6.80281114E+01 -9.61468415E-02  2.29693691E+01
  22   22   6      Lu   71  --   9.61493819E+01  6.80281114E+01 -9.61468415E-02  2.29693691E+01
  23   23   6      Lu   71  --   9.61493819E+01  6.80281114E+01 -9.61468417E-02  2.29693691E+01
  24   24   6      Lu   71  --   9.61493819E+01  6.80281114E+01 -9.61468417E-02  2.29693691E+01
------------------------------------------------------------------------------------------------
  Sum                            5.45635521E+03  8.97308349E+02 -3.83850868E-11  2.48000000E+02
```

critic2 took 9.4 s, reading the grids included, with 16 threads (Intel(R) Xeon(R) Processor).

The basins hold 248.000 of the cell's 248 valence electrons, and fill 808.55 of its 808.55 Å³. An atom's charge is the valence count that the calculation gives it, less the electrons N in its basin. Its radius is that of a sphere of the basin's volume.

| Site | Atoms | Fractional position | Valence | N | Charge (e) | Volume (Å³) | Radius (Å) |
| --- | --- | --- | --- | --- | --- | --- | --- |
| K | 4 | 0.376 0.043 0.325 | 9 | 8.132 | +0.868 | 23.08 | 1.77 |
| Lu | 4 | 0.751 0.466 0.432 | 25 | 22.969 | +2.031 | 14.25 | 1.50 |
| Br1 | 4 | 0.420 0.254 0.485 | 7 | 7.727 | -0.727 | 38.25 | 2.09 |
| Br2 | 4 | 0.585 0.812 0.078 | 7 | 7.708 | -0.708 | 38.48 | 2.09 |
| Br3 | 4 | 0.884 0.191 0.353 | 7 | 7.740 | -0.740 | 45.96 | 2.22 |
| Br4 | 4 | 0.080 0.863 0.198 | 7 | 7.723 | -0.723 | 42.12 | 2.16 |

For an error bar the charges were found again in r²SCAN with lighter settings: 500 eV, a 2×2×1 mesh, a grid of 96×100×240 points and no rVV10.

```
* Integrated atomic properties
# Integrable properties 1 to 4
# Id   cp   ncp   Name  Z   mult     Volume            Pop             Lap          electrons
  1    1    1      K    19  --   1.55898991E+02  1.92001629E+01 -4.13050731E-01  8.13057587E+00
  2    2    1      K    19  --   1.55898991E+02  1.92001629E+01 -4.13050731E-01  8.13057587E+00
  3    3    1      K    19  --   1.55898991E+02  1.92001629E+01 -4.13050731E-01  8.13057587E+00
  4    4    1      K    19  --   1.55898991E+02  1.92001629E+01 -4.13050731E-01  8.13057587E+00
  5    5    2      Br   35  --   2.58048110E+02  3.41214437E+01  1.22536299E-01  7.72690663E+00
  6    6    3      Br   35  --   2.59431314E+02  3.51224008E+01 -5.08080980E-02  7.70753408E+00
  7    7    2      Br   35  --   2.58048110E+02  3.41214437E+01  1.22536299E-01  7.72690663E+00
  8    8    3      Br   35  --   2.59431314E+02  3.51224008E+01 -5.08080978E-02  7.70753408E+00
  9    9    3      Br   35  --   2.59431314E+02  3.51224008E+01 -5.08080980E-02  7.70753408E+00
  10   10   2      Br   35  --   2.58048110E+02  3.41214437E+01  1.22536299E-01  7.72690663E+00
  11   11   3      Br   35  --   2.59431314E+02  3.51224008E+01 -5.08080978E-02  7.70753408E+00
  12   12   2      Br   35  --   2.58048110E+02  3.41214437E+01  1.22536299E-01  7.72690663E+00
  13   13   4      Br   35  --   3.10112563E+02  3.58034387E+01  3.83399509E-01  7.74041622E+00
  14   14   5      Br   35  --   2.84280978E+02  3.43855999E+01  4.03739453E-03  7.72358157E+00
  15   15   4      Br   35  --   3.10112563E+02  3.58034387E+01  3.83399510E-01  7.74041622E+00
  16   16   5      Br   35  --   2.84280978E+02  3.43855999E+01  4.03739448E-03  7.72358157E+00
  17   17   5      Br   35  --   2.84280978E+02  3.43855999E+01  4.03739447E-03  7.72358157E+00
  18   18   4      Br   35  --   3.10112563E+02  3.58034387E+01  3.83399510E-01  7.74041622E+00
  19   19   5      Br   35  --   2.84280978E+02  3.43855999E+01  4.03739445E-03  7.72358157E+00
  20   20   4      Br   35  --   3.10112563E+02  3.58034387E+01  3.83399510E-01  7.74041622E+00
  21   21   6      Lu   71  --   9.63168459E+01  6.50588373E+01 -4.61143741E-02  2.29709849E+01
  22   22   6      Lu   71  --   9.63168459E+01  6.50588373E+01 -4.61143740E-02  2.29709849E+01
  23   23   6      Lu   71  --   9.63168459E+01  6.50588373E+01 -4.61143742E-02  2.29709849E+01
  24   24   6      Lu   71  --   9.63168459E+01  6.50588373E+01 -4.61143742E-02  2.29709849E+01
------------------------------------------------------------------------------------------------
  Sum                            5.45635521E+03  8.94767533E+02 -2.36926659E-11  2.47999997E+02
```

critic2 took 4.7 s, reading the grids included, with 16 threads (Intel(R) Xeon(R) Processor).

Then they were found with those settings in the hybrid HSE06.

```
       N       E                     dE             d eps       ncg     rms          rms(c)
DAV:   1    -0.118590367652E+03   -0.11859E+03   -0.34704E+00  1860   0.391E+01    0.274E+00
DAV:   2    -0.118730559971E+03   -0.14019E+00   -0.13712E+00  1590   0.402E+00    0.234E+00
DAV:   3    -0.118724756055E+03    0.58039E-02   -0.71829E-02  2250   0.149E+00    0.164E+00
DAV:   4    -0.118717520892E+03    0.72352E-02   -0.86399E-03  1635   0.594E-01    0.118E+00
DAV:   5    -0.118714048677E+03    0.34722E-02   -0.31637E-03  1275   0.344E-01    0.858E-01
DAV:   6    -0.118712308418E+03    0.17403E-02   -0.15714E-03  1050   0.259E-01    0.631E-01
DAV:   7    -0.118711446354E+03    0.86206E-03   -0.13833E-03  1020   0.219E-01    0.461E-01
DAV:   8    -0.118711024792E+03    0.42156E-03   -0.56430E-04   915   0.169E-01    0.340E-01
DAV:   9    -0.118710814629E+03    0.21016E-03   -0.45025E-04   780   0.156E-01    0.249E-01
DAV:  10    -0.118710721602E+03    0.93027E-04   -0.36775E-04   810   0.150E-01    0.181E-01
DAV:  11    -0.118710689764E+03    0.31839E-04   -0.32507E-04   780   0.129E-01    0.132E-01
DAV:  12    -0.118710688646E+03    0.11176E-05   -0.28039E-04   780   0.126E-01    0.941E-02
DAV:  13    -0.118710701596E+03   -0.12950E-04   -0.24394E-04   780   0.106E-01    0.677E-02
DAV:  14    -0.118710719661E+03   -0.18065E-04   -0.20835E-04   780   0.993E-02
   1 F= -.11871072E+03 E0= -.11871072E+03  d E =-.121061E-31
```

```
* Integrated atomic properties
# Integrable properties 1 to 4
# Id   cp   ncp   Name  Z   mult     Volume            Pop             Lap          electrons
  1    1    1      K    19  --   1.56158802E+02  1.92014251E+01 -3.89604927E-01  8.13149701E+00
  2    2    1      K    19  --   1.56158764E+02  1.92014226E+01 -3.89612812E-01  8.13149777E+00
  3    3    1      K    19  --   1.56158775E+02  1.92014198E+01 -3.89608627E-01  8.13149788E+00
  4    4    1      K    19  --   1.56158764E+02  1.92014164E+01 -3.89618178E-01  8.13149677E+00
  5    5    2      Br   35  --   2.58047851E+02  3.41252949E+01  1.44906807E-01  7.73110720E+00
  6    6    3      Br   35  --   2.59512699E+02  3.51274096E+01 -6.05428994E-02  7.71283846E+00
  7    7    2      Br   35  --   2.58047866E+02  3.41252926E+01  1.44899520E-01  7.73110566E+00
  8    8    3      Br   35  --   2.59512618E+02  3.51274103E+01 -6.05437653E-02  7.71283572E+00
  9    9    3      Br   35  --   2.59512495E+02  3.51274126E+01 -6.05223942E-02  7.71283832E+00
  10   10   2      Br   35  --   2.58047939E+02  3.41252922E+01  1.44898355E-01  7.73110485E+00
  11   11   3      Br   35  --   2.59512553E+02  3.51274113E+01 -6.05334399E-02  7.71283902E+00
  12   12   2      Br   35  --   2.58047958E+02  3.41252938E+01  1.44901744E-01  7.73110564E+00
  13   13   4      Br   35  --   3.10178207E+02  3.58087704E+01  3.80250834E-01  7.74555019E+00
  14   14   5      Br   35  --   2.84375116E+02  3.43916203E+01 -2.33684684E-02  7.72917072E+00
  15   15   4      Br   35  --   3.10178306E+02  3.58087732E+01  3.80262457E-01  7.74555102E+00
  16   16   5      Br   35  --   2.84374811E+02  3.43916169E+01 -2.33533625E-02  7.72916715E+00
  17   17   5      Br   35  --   2.84374831E+02  3.43916144E+01 -2.33667075E-02  7.72916693E+00
  18   18   4      Br   35  --   3.10178087E+02  3.58087739E+01  3.80279937E-01  7.74555004E+00
  19   19   5      Br   35  --   2.84374957E+02  3.43916164E+01 -2.33609401E-02  7.72917002E+00
  20   20   4      Br   35  --   3.10177995E+02  3.58087720E+01  3.80276128E-01  7.74554665E+00
  21   21   6      Lu   71  --   9.58171197E+01  6.50380458E+01 -5.16444636E-02  2.29498475E+01
  22   22   6      Lu   71  --   9.58163079E+01  6.50379597E+01 -5.16667253E-02  2.29498402E+01
  23   23   6      Lu   71  --   9.58156694E+01  6.50379532E+01 -5.16734291E-02  2.29498235E+01
  24   24   6      Lu   71  --   9.58167230E+01  6.50379941E+01 -5.16546438E-02  2.29498489E+01
------------------------------------------------------------------------------------------------
  Sum                            5.45635521E+03  8.94770011E+02 -2.55359969E-11  2.47999997E+02
```

The error bar is the root of the sum of the squares of the two changes in each element's mean. It covers the settings and the choice between these two functionals, and not the choice of how to divide space.

| Element | First run (e) | Lighter settings (e) | HSE06 (e) | ± |
| --- | --- | --- | --- | --- |
| K | +0.868 | +0.869 | +0.868 | 0.002 |
| Lu | +2.031 | +2.029 | +2.050 | 0.021 |
| Br | -0.725 | -0.725 | -0.730 | 0.005 |

Hirshfeld's rule divides space otherwise. It shares the density at each point among the atoms in proportion to their free, neutral densities, and usually gives smaller charges. Here it was applied to the smooth valence density of the first run.

```
* Integrated atomic properties
# Integrable properties 1 to 4
# Id   cp   ncp   Name  Z   mult     Volume            Pop             Lap          electrons
  1    1    1      K    19  --   2.79064452E+02  1.87580247E+01  1.55531301E+00  8.78537692E+00
  2    2    1      K    19  --   2.79064452E+02  1.87580247E+01  1.55531301E+00  8.78537692E+00
  3    3    1      K    19  --   2.79064452E+02  1.87580247E+01  1.55531301E+00  8.78537692E+00
  4    4    1      K    19  --   2.79064452E+02  1.87580247E+01  1.55531301E+00  8.78537692E+00
  5    5    2      Br   35  --   2.01370536E+02  3.36741465E+01 -1.15225616E+00  7.13283898E+00
  6    6    3      Br   35  --   2.03885863E+02  3.36780313E+01 -1.10294551E+00  7.13022914E+00
  7    7    2      Br   35  --   2.01370536E+02  3.36741465E+01 -1.15225616E+00  7.13283898E+00
  8    8    3      Br   35  --   2.03885863E+02  3.36780313E+01 -1.10294551E+00  7.13022914E+00
  9    9    3      Br   35  --   2.03885863E+02  3.36780313E+01 -1.10294551E+00  7.13022914E+00
  10   10   2      Br   35  --   2.01370536E+02  3.36741465E+01 -1.15225616E+00  7.13283898E+00
  11   11   3      Br   35  --   2.03885863E+02  3.36780313E+01 -1.10294551E+00  7.13022914E+00
  12   12   2      Br   35  --   2.01370536E+02  3.36741465E+01 -1.15225616E+00  7.13283898E+00
  13   13   4      Br   35  --   2.28962137E+02  3.46410700E+01 -1.06072997E+00  7.19886564E+00
  14   14   5      Br   35  --   2.19390389E+02  3.39011112E+01 -9.88626337E-01  7.20933253E+00
  15   15   4      Br   35  --   2.28962137E+02  3.46410700E+01 -1.06072997E+00  7.19886564E+00
  16   16   5      Br   35  --   2.19390389E+02  3.39011112E+01 -9.88626337E-01  7.20933253E+00
  17   17   5      Br   35  --   2.19390389E+02  3.39011112E+01 -9.88626337E-01  7.20933253E+00
  18   18   4      Br   35  --   2.28962137E+02  3.46410700E+01 -1.06072997E+00  7.19886564E+00
  19   19   5      Br   35  --   2.19390389E+02  3.39011112E+01 -9.88626337E-01  7.20933253E+00
  20   20   4      Br   35  --   2.28962137E+02  3.46410700E+01 -1.06072997E+00  7.19886564E+00
  21   21   6      Lu   71  --   2.31415426E+02  6.96747037E+01  2.74924497E+00  2.45433568E+01
  22   22   6      Lu   71  --   2.31415426E+02  6.96747037E+01  2.74924497E+00  2.45433568E+01
  23   23   6      Lu   71  --   2.31415426E+02  6.96747037E+01  2.74924497E+00  2.45433568E+01
  24   24   6      Lu   71  --   2.31415426E+02  6.96747037E+01  2.74924497E+00  2.45433568E+01
------------------------------------------------------------------------------------------------
  Sum                            5.45635521E+03  8.97308349E+02  1.82441173E-10  2.48000000E+02
```

critic2 took 17.4 s, reading the grids included, with 16 threads (Intel(R) Xeon(R) Processor).

| Element | Valence | Mean N | Hirshfeld charge (e) | Bader charge (e) |
| --- | --- | --- | --- | --- |
| K | 9 | 8.785 | +0.215 | +0.868 |
| Lu | 25 | 24.543 | +0.457 | +2.031 |
| Br | 7 | 7.168 | -0.168 | -0.725 |

The nominal charges are oxidation states that were assumed with the composition, and not calculated, so they need not be this structure's. Against them the mean Bader charges are K +0.87 for +1 (87%), Lu +2.03 for +3 (68%) and Br -0.72 for -1 (72%).

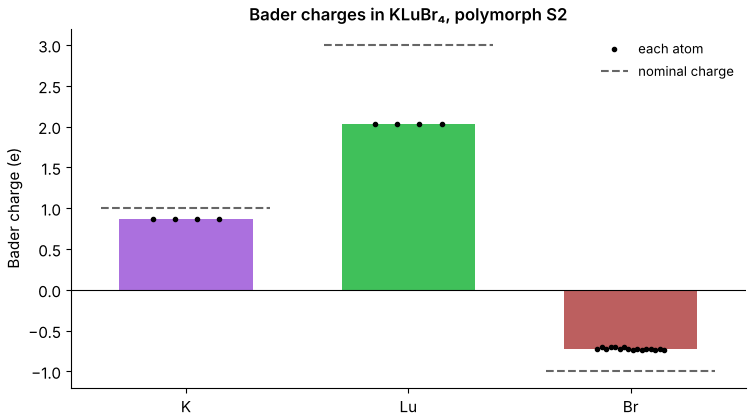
The Bader charge of each atom (dots) and each element's mean (bars), with the assumed nominal charges (dashed).

Neighbours are pairs with no third atom in the sphere that they span, and within 1.2 times either atom's nearest distance, with each distance scaled by the two covalent radii. A contact with under a fifth of the density of the densest one between the same elements is left out, as is one whose line dips twice. Along each pair's straight line the density of all electrons was interpolated, and its least value found. That lies close to the bond critical point of an unbent bond. It is low where closed shells touch, and higher where electrons are shared. Its place divides the distance into two radii.

| Pair | Distance (Å) | In the cell | Least density (e/Å³) | First radius (Å) | Second radius (Å) |
| --- | --- | --- | --- | --- | --- |
| Lu–Br4 | 2.652 | 4 | 0.376 | 1.25 | 1.41 |
| Lu–Br3 | 2.677 | 4 | 0.357 | 1.26 | 1.42 |
| Lu–Br2 | 2.731 | 4 | 0.313 | 1.28 | 1.45 |
| Lu–Br1 | 2.773 | 4 | 0.289 | 1.28 | 1.50 |
| Lu–Br2 | 2.810 | 4 | 0.270 | 1.29 | 1.52 |
| Lu–Br1 | 2.832 | 4 | 0.253 | 1.30 | 1.53 |
| K–Br4 | 3.267 | 4 | 0.075 | 1.50 | 1.76 |
| K–Br1 | 3.306 | 4 | 0.066 | 1.52 | 1.79 |
| K–Br4 | 3.314 | 4 | 0.069 | 1.49 | 1.82 |
| K–Br3 | 3.361 | 4 | 0.064 | 1.51 | 1.85 |
| K–Br2 | 3.442 | 4 | 0.047 | 1.58 | 1.86 |
| K–Br3 | 3.515 | 4 | 0.043 | 1.58 | 1.93 |
| K–Br3 | 3.616 | 4 | 0.038 | 1.63 | 1.99 |
| K–Br1 | 3.879 | 4 | 0.021 | 1.75 | 2.13 |

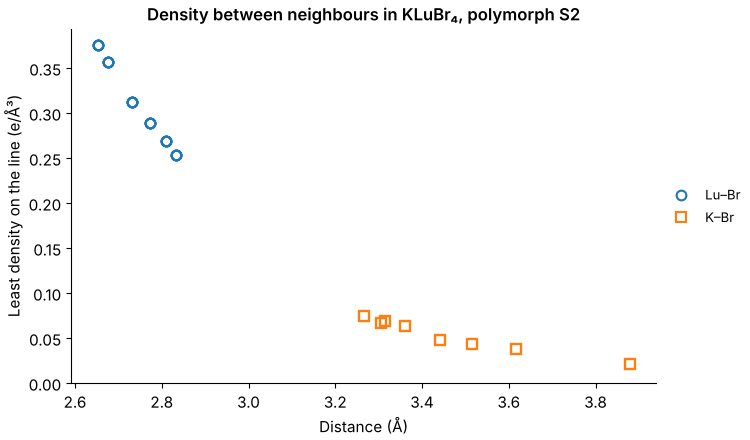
The least electron density on the straight line between each pair of neighbours, against their distance.

This is the density in e/Å³ along the densest contact of each pair of elements, against the share of the way from the first atom to the second.

| Share | Lu–Br, 2.65 Å | K–Br, 3.27 Å |
| --- | --- | --- |
| 0.15 | 28.6 | 3.91 |
| 0.20 | 9.18 | 2.3 |
| 0.25 | 4.09 | 1.09 |
| 0.30 | 1.89 | 0.47 |
| 0.35 | 0.905 | 0.203 |
| 0.40 | 0.509 | 0.102 |
| 0.45 | 0.38 | 0.0747 |
| 0.50 | 0.395 | 0.0881 |
| 0.55 | 0.487 | 0.136 |
| 0.60 | 0.653 | 0.228 |
| 0.65 | 0.901 | 0.392 |
| 0.70 | 1.25 | 0.671 |
| 0.75 | 1.84 | 1.11 |
| 0.80 | 3.92 | 1.9 |
| 0.85 | 15.9 | 5.69 |

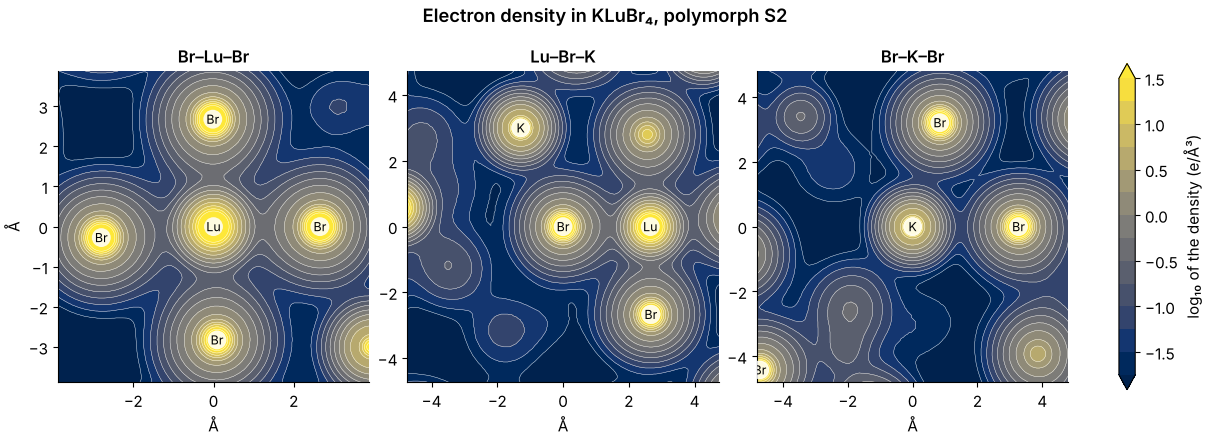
The density of all electrons in planes through Br–Lu–Br, Lu–Br–K and Br–K–Br, with contours a quarter of a decade apart. Atoms within 0.35 Å of a plane are labelled.

The electron localisation function, ELF, is near 1 where electrons pair, 0.5 in a uniform gas, and near 0 between closed shells. It was found from the smooth valence orbitals on a grid of 40×48×108 points, so it is only qualitative near a nucleus, and means nothing inside the cores. These are its values along the same lines.

| Share | Lu–Br | K–Br |
| --- | --- | --- |
| 0.25 | 0.65 | 0.85 |
| 0.30 | 0.54 | 0.73 |
| 0.35 | 0.35 | 0.34 |
| 0.40 | 0.20 | 0.06 |
| 0.45 | 0.18 | 0.03 |
| 0.50 | 0.37 | 0.12 |
| 0.55 | 0.66 | 0.49 |
| 0.60 | 0.81 | 0.77 |
| 0.65 | 0.86 | 0.86 |
| 0.70 | 0.86 | 0.89 |
| 0.75 | 0.83 | 0.90 |

| Pair | Mean ELF where the density is least |
| --- | --- |
| Lu–Br | 0.19 |
| K–Br | 0.02 |

Its maxima above 0.6 that lie over 0.45 Å from every nucleus mark bonding pairs, lone pairs, or the closed outer shell of an anion or a cation. One this close to a heavy atom can lie inside its core. In a void with almost no density the function is unreliable. Those over 0.5 Å beyond the nearest atom's covalent radius aren't listed. This is the highest beside each site.

| Nearest site | ELF | Fractional position | Distance (Å) | Next nearest | Its distance (Å) |
| --- | --- | --- | --- | --- | --- |
| Br1 | 0.90 | 0.050 0.667 0.019 | 0.81 | K | 3.11 |
| Br2 | 0.90 | 0.350 0.188 0.880 | 0.85 | K | 2.99 |
| Br3 | 0.90 | 0.950 0.104 0.380 | 0.84 | K | 3.06 |
| Br4 | 0.90 | 0.125 0.896 0.241 | 0.84 | K | 2.53 |
| K | 0.88 | 0.425 0.000 0.296 | 0.69 | Br4 | 2.78 |
| Lu | 0.70 | 0.325 0.021 0.083 | 0.56 | Br2 | 2.30 |

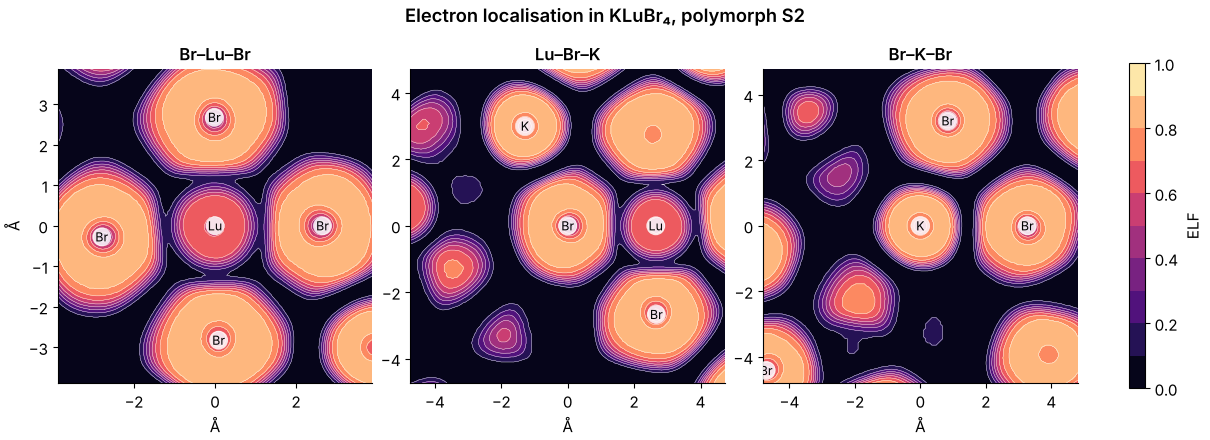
The electron localisation function of the valence electrons in planes through Br–Lu–Br, Lu–Br–K and Br–K–Br. Atoms within 0.35 Å of a plane are labelled, and values inside their cores mean nothing. Any specks or ragged edges where the density is low are numerical noise.

VASP averages an electron's electrostatic energy in the smooth density over a small sphere round each nucleus. Between atoms of one element, a lower energy tends to bind the core electrons more tightly. It isn't a core level, which also feels exchange and correlation, and the true shape of the atom's own shells inside its sphere. So calculated core levels can split by more or less. These are VASP's values in eV, with the atoms in order of atomic number.

```
 average (electrostatic) potential at core
       1 -85.2899       2 -85.2899       3 -85.2899       4 -85.2899       5 -69.5509
       6 -69.4463       7 -69.5509       8 -69.4463       9 -69.4463      10 -69.5509
      11 -69.4463      12 -69.5509      13 -68.9624      14 -68.7909      15 -68.9624
      16 -68.7909      17 -68.7909      18 -68.9624      19 -68.7909      20 -68.9624
      21 -42.7079      22 -42.7079      23 -42.7079      24 -42.7079
```

| Site | Energy at the core (eV) | Below the element's mean (eV) | Madelung potential of the Bader charges (V) | Of the nominal charges (V) |
| --- | --- | --- | --- | --- |
| K | -85.290 | 0.00 | -6.98 | -8.73 |
| Lu | -42.708 | 0.00 | -13.86 | -19.95 |
| Br1 | -69.551 | +0.36 | +7.41 | +10.63 |
| Br2 | -69.446 | +0.26 | +6.93 | +10.17 |
| Br3 | -68.962 | -0.23 | +5.95 | +7.99 |
| Br4 | -68.791 | -0.40 | +5.54 | +7.56 |

The Madelung potentials are Ewald sums over point charges at the other nuclei. A higher one binds electrons more tightly, but it leaves out the atom's own charge and the shapes of its neighbours, so it need not follow small shifts. Their energy, E = ½ Σ qV, is -4.41 eV per atom with the Bader charges and -8.74 with the nominal ones.
